# Field gradients at the nuclei: Si4SnPbO12, polymorph F1

The nominal charges in Si4SnPbO12 are Si +4, Sn +4, Pb +4 and O -2.

A nucleus with a spin above 1/2 isn't spherical, so its energy depends on its direction in the gradient of the electric field at its site. That gradient is a traceless tensor, zero at a cubic site, and comes mostly from the atom's own p and d electrons close to the nucleus. It is therefore a sensitive mark of how a site is bonded. Its principal values are ordered so that |Vxx| ≤ |Vyy| ≤ |Vzz|, and it is described by Vzz and the asymmetry η = |Vxx − Vyy|/|Vzz|. The sign of Vzz means little where η is near 1.

VASP finds the tensor from the all-electron density that the PAW method rebuilds inside each atom. The structures are held as they were relaxed in r²SCAN+rVV10, and the dispersion term, which hardly touches the density, is left out here. Each run is made in r²SCAN and again in LAK, a meta-GGA of another design, and the difference is the error bar. Each functional has its own zero of total energy, so the two energies can't be compared. The bar shows how far a value hangs on the functional, and leaves out the error of the structure, vibrations and spin–orbit coupling. Like atoms' values are averaged. A gradient under 0.005×10²¹ V/m² is within the numerical noise, and gets no η or coupling.

The coupling C_Q = eQVzz/h sets the levels of H = h C_Q [3Iz² − I(I + 1) + η(Ix² − Iy²)]/(4I(2I − 1)), whose transitions in no magnetic field are the lines of quadrupole resonance. Nuclear constants, which are inputs: ¹⁷O, spin 5/2, Q = -25.6 mb; ¹¹⁹Sn's excited level, Q = -132 mb, Eγ = 23.87 keV. The usual NMR nuclei of Si, Pb have no quadrupole moment, so their gradients split no NMR line.

Ordering of polymorph F1: F1-1, P-31m, 18 atoms, standing for orderings with 100% of the polymorph's weight at 300 K. Taken as metals: PbO2.

For reference, SiO2, SnO2 and PbO2 are relaxed in the same way and put through the same calculation. They made up the lowest mixture of competing phases at 0 K in the learned potential of the structure search. DFT may favour another mixture, so a sample that split could hold other phases, with other spectra.

## Si4SnPbO12, polymorph F1, ordering F1-1

Within 0.02 Å its space group is P-31m, and its cell of 18 atoms has these vectors in Å, which fix x, y and z: a₁ = (4.6750, 0.0000, 0.0000); a₂ = (-2.3375, 4.0487, 0.0000); a₃ = (0.0000, 0.0000, 8.8897). Each atom's number in VASP's tables for this cell (a supercell has its own), its site and its fractional coordinates are:

```
  1 O1    0.36124 0.36124 0.86333
  2 O1    0.00000 0.63876 0.86333
  3 O1    0.63876 0.00000 0.86333
  4 O2    0.62481 0.00000 0.35405
  5 O2    0.37519 0.37519 0.35405
  6 O2    0.00000 0.62481 0.35405
  7 O1    0.63876 0.63876 0.13667
  8 O1    0.00000 0.36124 0.13667
  9 O1    0.36124 0.00000 0.13667
 10 O2    0.37519 0.00000 0.64595
 11 O2    0.62481 0.62481 0.64595
 12 O2    0.00000 0.37519 0.64595
 13 Si1   0.66667 0.33333 0.75516
 14 Si1   0.33333 0.66667 0.24484
 15 Si1   0.33333 0.66667 0.75516
 16 Si1   0.66667 0.33333 0.24484
 17 Sn1   0.00000 0.00000 0.00000
 18 Pb1   0.00000 0.00000 0.50000
```

| Site | Atoms in the cell | Neighbours (within 1.2 times either atom's nearest, as they are or scaled by covalent radii, with no atom but hydrogen between; a cation among anions lists only those) |
| --- | --- | --- |
| O1 | 6 | 2 Si at 1.78 Å; 1 Sn at 2.08 Å |
| O2 | 6 | 2 Si at 1.76 Å; 1 Pb at 2.18 Å |
| Si1 | 4 | 6 O at 1.76–1.78 Å |
| Sn1 | 1 | 6 O at 2.08 Å |
| Pb1 | 1 | 6 O at 2.18 Å |

The main run is in r²SCAN, on a 6×6×3 mesh of k-points. Its settings, its last cycles and its gradients are:

```
ENCUT = 600
LASPH = True
EDIFF = 3.6e-06
ISMEAR = 0
SIGMA = 0.03
METAGGA = R2SCAN
LEFG = True

       N       E                     dE             d eps       ncg     rms          rms(c)
DAV:   5    -0.231373614660E+03   -0.19027E-03   -0.18999E-03  4432   0.391E-01    0.559E-02
DAV:   6    -0.231373610142E+03    0.45183E-05   -0.10345E-04  4808   0.269E-01    0.231E-02
DAV:   7    -0.231373611590E+03   -0.14482E-05   -0.14555E-05  2936   0.759E-02
   1 F= -.23137361E+03 E0= -.23137361E+03  d E =-.396097E-34

Electric field gradients (V/A^2)
---------------------------------------------------------------------
 ion       V_xx      V_yy      V_zz      V_xy      V_xz      V_yz
---------------------------------------------------------------------
   1      21.922     2.601   -24.522   -16.733   -43.803   -75.868
   2      21.922     2.599   -24.521    16.685   -43.802    75.864
   3      -7.020    31.541   -24.521    -0.025    87.601    -0.002
   4      -5.668    22.715   -17.047    -0.014    90.992    -0.002
   5      15.633     1.422   -17.055   -12.307   -45.498   -78.805
   6      15.631     1.416   -17.047    12.284   -45.498    78.801
   7      21.922     2.601   -24.522   -16.733   -43.803   -75.868
   8      21.922     2.599   -24.521    16.685   -43.802    75.864
   9      -7.020    31.541   -24.521    -0.025    87.601    -0.002
  10      -5.668    22.715   -17.047    -0.014    90.992    -0.002
  11      15.633     1.422   -17.055   -12.307   -45.498   -78.805
  12      15.631     1.416   -17.047    12.284   -45.498    78.801
  13      -3.825    -3.824     7.650     0.001    -0.000    -0.000
  14      -3.825    -3.824     7.650     0.001    -0.000    -0.000
  15      -3.825    -3.824     7.650     0.001    -0.000    -0.000
  16      -3.825    -3.824     7.650     0.001    -0.000    -0.000
  17      16.679    16.676   -33.354    -0.002     0.000     0.000
  18      52.835    52.836  -105.670     0.001     0.000     0.000
```

For an error bar it is repeated in LAK, on a 6×6×3 mesh of k-points. Its settings, its last cycles and its gradients are:

```
ENCUT = 600
LASPH = True
EDIFF = 3.6e-06
ISMEAR = 0
SIGMA = 0.03
METAGGA = LAK
LEFG = True

       N       E                     dE             d eps       ncg     rms          rms(c)
DAV:   7    -0.344044098051E+02    0.49883E-04   -0.71003E-05  4544   0.764E-02    0.141E-02
DAV:   8    -0.344043927645E+02    0.17041E-04   -0.27494E-05  3800   0.771E-02    0.112E-02
DAV:   9    -0.344043936700E+02   -0.90545E-06   -0.17222E-06  2256   0.278E-02
   1 F= -.34404394E+02 E0= -.34404394E+02  d E =-.125179E-32

Electric field gradients (V/A^2)
---------------------------------------------------------------------
 ion       V_xx      V_yy      V_zz      V_xy      V_xz      V_yz
---------------------------------------------------------------------
   1      22.745     1.403   -24.148   -18.483   -43.066   -74.592
   2      22.745     1.401   -24.146    18.444   -43.065    74.589
   3      -9.236    33.382   -24.146    -0.020    86.128    -0.002
   4      -8.411    24.913   -16.503    -0.012    89.047    -0.001
   5      16.594    -0.085   -16.508   -14.444   -44.526   -77.121
   6      16.592    -0.090   -16.503    14.424   -44.525    77.117
   7      22.745     1.403   -24.148   -18.483   -43.066   -74.592
   8      22.745     1.401   -24.146    18.444   -43.065    74.589
   9      -9.236    33.382   -24.146    -0.020    86.128    -0.002
  10      -8.411    24.913   -16.503    -0.012    89.047    -0.001
  11      16.594    -0.085   -16.508   -14.444   -44.526   -77.121
  12      16.592    -0.090   -16.503    14.424   -44.525    77.117
  13      -4.035    -4.034     8.069     0.001    -0.000    -0.000
  14      -4.035    -4.034     8.069     0.001    -0.000    -0.000
  15      -4.035    -4.034     8.069     0.001    -0.000    -0.000
  16      -4.035    -4.034     8.069     0.001    -0.000    -0.000
  17      16.068    16.066   -32.134    -0.002     0.000     0.000
  18      50.318    50.321  -100.639     0.003     0.000     0.000
```

At O1, atom 1 of the table, the tensor's principal values are 31.55, 72.26 and -103.82 V/Å². As 1 V/Å² is 10²⁰ V/m², Vzz = -10.382×10²¹ V/m², and η = |3.155 − (7.226)|/10.382 = 0.39. Its coupling is C_Q = eQVzz/h = 0.02418 × (-25.6) × (-10.382) = 6.426 MHz. At Sn1 the Mössbauer line splits by (e|QVzz|/2)√(1 + η²/3) c/Eγ = (132×10⁻³¹ × 3.335×10²¹/2) × 1.000 × c/(23.87×10³) = 0.28 mm/s.

| Site | Atoms | Vzz (10²¹ V/m²) | η |
| --- | --- | --- | --- |
| O1 | 6 | -10.382 ± 0.067 | 0.39 ± 0.04 |
| O2 | 6 | -10.253 ± 0.093 | 0.56 ± 0.05 |
| Si1 | 4 | +0.765 ± 0.042 | 0.00 ± <0.01 |
| Sn1 | 1 | -3.335 ± 0.122 | 0.00 ± <0.01 |
| Pb1 | 1 | -10.567 ± 0.503 | 0.00 ± <0.01 |

| Site | Nucleus | C_Q (MHz) | Lines with no applied or hyperfine field (MHz) |
| --- | --- | --- | --- |
| O1 | ¹⁷O | +6.43 ± 0.04 | 1.11, 1.87 |
| O2 | ¹⁷O | +6.35 ± 0.06 | 1.23, 1.81 |

| Site | Nucleus | Quadrupole splitting (mm/s) |
| --- | --- | --- |
| Sn1 | ¹¹⁹Sn | 0.28 ± 0.01 |

## SiO2, a competing phase

Within 0.02 Å its space group is P3221, and its cell of 9 atoms has these vectors in Å, which fix x, y and z: a₁ = (4.8644, 0.0000, 0.0000); a₂ = (-2.4322, 4.2127, 0.0000); a₃ = (0.0000, 0.0000, 5.3741). Each atom's number in VASP's tables for this cell (a supercell has its own), its site and its fractional coordinates are:

```
  1 O1    0.13230 0.72212 0.05595
  2 O1    0.58982 0.86770 0.38929
  3 O1    0.27788 0.41018 0.72262
  4 O1    0.41018 0.27788 0.27738
  5 O1    0.86770 0.58982 0.61071
  6 O1    0.72212 0.13230 0.94405
  7 Si1   0.00000 0.46366 0.83333
  8 Si1   0.53634 0.53634 0.50000
  9 Si1   0.46366 0.00000 0.16667
```

| Site | Atoms in the cell | Neighbours (within 1.2 times either atom's nearest, as they are or scaled by covalent radii, with no atom but hydrogen between; a cation among anions lists only those) |
| --- | --- | --- |
| O1 | 6 | 2 Si at 1.61–1.62 Å |
| Si1 | 3 | 4 O at 1.61–1.62 Å |

The main run is in r²SCAN, on a 6×6×4 mesh of k-points. Its settings, its last cycles and its gradients are:

```
ENCUT = 600
LASPH = True
EDIFF = 1.8e-06
ISMEAR = 0
SIGMA = 0.03
METAGGA = R2SCAN
LEFG = True

       N       E                     dE             d eps       ncg     rms          rms(c)
DAV:   6    -0.895703207977E+02   -0.10034E-04   -0.15639E-05  2320   0.345E-02    0.174E-02
DAV:   7    -0.895703242016E+02   -0.34039E-05   -0.17748E-06  1712   0.172E-02    0.280E-03
DAV:   8    -0.895703249240E+02   -0.72236E-06   -0.12201E-06  1480   0.109E-02
   1 F= -.89570325E+02 E0= -.89570325E+02  d E =-.110172E-13

Electric field gradients (V/A^2)
---------------------------------------------------------------------
 ion       V_xx      V_yy      V_zz      V_xy      V_xz      V_yz
---------------------------------------------------------------------
   1     -25.453    24.003     1.450    34.951    17.615    63.957
   2     -18.629    17.180     1.449   -38.903    46.581   -47.237
   3      41.919   -43.367     1.448     3.932   -64.199   -16.726
   4     -25.451    24.003     1.448   -34.964   -17.617    63.957
   5      41.920   -43.368     1.449    -3.946    64.197   -16.726
   6     -18.630    17.179     1.451    38.890   -46.583   -47.237
   7      -2.049     4.073    -2.024    -5.301     2.201     1.271
   8      -2.049     4.072    -2.023     5.300    -2.201     1.271
   9       7.131    -5.109    -2.023    -0.000    -0.000    -2.542
```

For an error bar it is repeated in LAK, on a 6×6×4 mesh of k-points. Its settings, its last cycles and its gradients are:

```
ENCUT = 600
LASPH = True
EDIFF = 1.8e-06
ISMEAR = 0
SIGMA = 0.03
METAGGA = LAK
LEFG = True

       N       E                     dE             d eps       ncg     rms          rms(c)
DAV:   6    -0.686809760924E+02   -0.31138E-04   -0.10978E-04  2864   0.999E-02    0.266E-02
DAV:   7    -0.686809897821E+02   -0.13690E-04   -0.38728E-05  2744   0.744E-02    0.681E-03
DAV:   8    -0.686809886251E+02    0.11569E-05   -0.23172E-06  1712   0.141E-02
   1 F= -.68680989E+02 E0= -.68680989E+02  d E =-.391769E-16

Electric field gradients (V/A^2)
---------------------------------------------------------------------
 ion       V_xx      V_yy      V_zz      V_xy      V_xz      V_yz
---------------------------------------------------------------------
   1     -25.589    24.169     1.420    35.169    17.631    64.482
   2     -18.727    17.309     1.418   -39.140    47.027   -47.513
   3      42.196   -43.614     1.418     3.955   -64.661   -16.974
   4     -25.587    24.169     1.418   -35.179   -17.633    64.481
   5      42.197   -43.615     1.418    -3.966    64.659   -16.973
   6     -18.728    17.308     1.420    39.130   -47.029   -47.513
   7      -2.243     4.389    -2.146    -5.742     2.272     1.312
   8      -2.243     4.388    -2.145     5.742    -2.272     1.312
   9       7.702    -5.557    -2.146    -0.000    -0.000    -2.624
```

At O1, atom 1 of the table, the tensor's principal values are -34.02, -56.25 and 90.28 V/Å². As 1 V/Å² is 10²⁰ V/m², Vzz = 9.028×10²¹ V/m², and η = |-3.402 − (-5.625)|/9.028 = 0.25. Its coupling is C_Q = eQVzz/h = 0.02418 × (-25.6) × (9.028) = -5.588 MHz.

| Site | Atoms | Vzz (10²¹ V/m²) | η |
| --- | --- | --- | --- |
| O1 | 6 | +9.028 ± 0.063 | 0.25 ± <0.01 |
| Si1 | 3 | +0.713 ± 0.057 | 0.83 ± 0.02 |

| Site | Nucleus | C_Q (MHz) | Lines with no applied or hyperfine field (MHz) |
| --- | --- | --- | --- |
| O1 | ¹⁷O | -5.59 ± 0.04 | 0.89, 1.66 |

## SnO2, a competing phase

Within 0.02 Å its space group is P42/mnm, and its cell of 6 atoms has these vectors in Å, which fix x, y and z: a₁ = (0.0000, 0.0000, 3.2006); a₂ = (4.7473, 0.0000, 0.0000); a₃ = (0.0000, 4.7473, 0.0000). Each atom's number in VASP's tables for this cell (a supercell has its own), its site and its fractional coordinates are:

```
  1 O1    0.50000 0.69419 0.30580
  2 O1    0.50000 0.30580 0.69419
  3 O1    0.00000 0.80580 0.80580
  4 O1    0.00000 0.19419 0.19419
  5 Sn1   0.50000 0.00000 0.00000
  6 Sn1   0.00000 0.50000 0.50000
```

| Site | Atoms in the cell | Neighbours (within 1.2 times either atom's nearest, as they are or scaled by covalent radii, with no atom but hydrogen between; a cation among anions lists only those) |
| --- | --- | --- |
| O1 | 4 | 3 Sn at 2.05–2.06 Å |
| Sn1 | 2 | 6 O at 2.05–2.06 Å |

The main run is in r²SCAN, on a 7×5×5 mesh of k-points. Its settings, its last cycles and its gradients are:

```
ENCUT = 600
LASPH = True
EDIFF = 1.2e-06
ISMEAR = 0
SIGMA = 0.03
METAGGA = R2SCAN
LEFG = True

       N       E                     dE             d eps       ncg     rms          rms(c)
DAV:   6    -0.847758388321E+02    0.88926E-05   -0.53377E-05  3696   0.196E-01    0.377E-02
DAV:   7    -0.847758341635E+02    0.46687E-05   -0.26345E-06  2184   0.126E-01    0.105E-02
DAV:   8    -0.847758346695E+02   -0.50602E-06   -0.71086E-06  2152   0.479E-02
   1 F= -.84775835E+02 E0= -.84775835E+02  d E =-.117306E-11

Electric field gradients (V/A^2)
---------------------------------------------------------------------
 ion       V_xx      V_yy      V_zz      V_xy      V_xz      V_yz
---------------------------------------------------------------------
   1     -23.587   -23.587    47.174   -82.704     0.000     0.000
   2     -23.587   -23.587    47.174   -82.704     0.000     0.000
   3     -23.587   -23.587    47.174    82.704     0.000    -0.000
   4     -23.587   -23.587    47.174    82.704    -0.000     0.000
   5      22.220    22.220   -44.440    29.619     0.000     0.000
   6      22.220    22.220   -44.440   -29.619     0.000     0.000
```

For an error bar it is repeated in LAK, on a 7×5×5 mesh of k-points. Its settings, its last cycles and its gradients are:

```
ENCUT = 600
LASPH = True
EDIFF = 1.2e-06
ISMEAR = 0
SIGMA = 0.03
METAGGA = LAK
LEFG = True

       N       E                     dE             d eps       ncg     rms          rms(c)
DAV:   9     0.255835216486E+02    0.15903E-04   -0.12724E-06  1816   0.884E-02    0.335E-03
DAV:  10     0.255835181494E+02   -0.34992E-05   -0.30112E-06  1816   0.271E-02    0.260E-03
DAV:  11     0.255835182826E+02    0.13322E-06   -0.42368E-07  1416   0.153E-02
   1 F= 0.25583518E+02 E0= 0.25583518E+02  d E =-.410287E-18

Electric field gradients (V/A^2)
---------------------------------------------------------------------
 ion       V_xx      V_yy      V_zz      V_xy      V_xz      V_yz
---------------------------------------------------------------------
   1     -22.722   -22.722    45.443   -78.558     0.000     0.000
   2     -22.722   -22.722    45.443   -78.558     0.000     0.000
   3     -22.722   -22.722    45.443    78.558    -0.000     0.000
   4     -22.722   -22.722    45.443    78.558    -0.000    -0.000
   5      20.907    20.907   -41.813    27.997    -0.000    -0.000
   6      20.907    20.907   -41.813   -27.997     0.000    -0.000
```

At O1, atom 1 of the table, the tensor's principal values are 47.17, 59.12 and -106.29 V/Å². As 1 V/Å² is 10²⁰ V/m², Vzz = -10.629×10²¹ V/m², and η = |4.717 − (5.912)|/10.629 = 0.11. Its coupling is C_Q = eQVzz/h = 0.02418 × (-25.6) × (-10.629) = 6.579 MHz. At Sn1 the Mössbauer line splits by (e|QVzz|/2)√(1 + η²/3) c/Eγ = (132×10⁻³¹ × 5.184×10²¹/2) × 1.082 × c/(23.87×10³) = 0.46 mm/s.

| Site | Atoms | Vzz (10²¹ V/m²) | η |
| --- | --- | --- | --- |
| O1 | 4 | -10.629 ± 0.501 | 0.11 ± 0.01 |
| Sn1 | 2 | +5.184 ± 0.293 | 0.71 ± <0.01 |

| Site | Nucleus | C_Q (MHz) | Lines with no applied or hyperfine field (MHz) |
| --- | --- | --- | --- |
| O1 | ¹⁷O | +6.58 ± 0.31 | 1.00, 1.97 |

| Site | Nucleus | Quadrupole splitting (mm/s) |
| --- | --- | --- |
| Sn1 | ¹¹⁹Sn | 0.46 ± 0.03 |

## PbO2, a competing phase

Within 0.02 Å its space group is Pbcn, and its cell of 12 atoms has these vectors in Å, which fix x, y and z: a₁ = (-5.0478, 0.0000, 0.0000); a₂ = (0.0000, 0.0000, -5.4662); a₃ = (0.0000, -5.9126, 0.0000). Each atom's number in VASP's tables for this cell (a supercell has its own), its site and its fractional coordinates are:

```
  1 O1    0.23351 0.57086 0.90700
  2 O1    0.73351 0.42914 0.59300
  3 O1    0.26649 0.07086 0.59300
  4 O1    0.76649 0.92914 0.90700
  5 O1    0.23351 0.07086 0.09300
  6 O1    0.73351 0.92914 0.40700
  7 O1    0.26649 0.57086 0.40700
  8 O1    0.76649 0.42914 0.09300
  9 Pb1   0.00000 0.25000 0.81814
 10 Pb1   0.50000 0.75000 0.68186
 11 Pb1   0.00000 0.75000 0.18187
 12 Pb1   0.50000 0.25000 0.31813
```

| Site | Atoms in the cell | Neighbours (within 1.2 times either atom's nearest, as they are or scaled by covalent radii, with no atom but hydrogen between; a cation among anions lists only those) |
| --- | --- | --- |
| O1 | 8 | 3 Pb at 2.13–2.23 Å |
| Pb1 | 4 | 6 O at 2.13–2.23 Å |

The main run is in r²SCAN, on a 8×8×7 mesh of k-points. Its settings, its last cycles and its gradients are:

```
ENCUT = 600
LASPH = True
EDIFF = 2.4e-06
ISMEAR = 0
SIGMA = 0.1
METAGGA = R2SCAN
LEFG = True

       N       E                     dE             d eps       ncg     rms          rms(c)
DAV:   7    -0.283742244031E+03    0.28333E-05   -0.29647E-06 10024   0.295E-02    0.838E-03
DAV:   8    -0.283742247580E+03   -0.35483E-05   -0.21245E-05 17336   0.319E-02    0.573E-03
DAV:   9    -0.283742247048E+03    0.53197E-06   -0.16802E-06 10000   0.259E-02
   1 F= -.28374225E+03 E0= -.28374183E+03  d E =-.825502E-03

Electric field gradients (V/A^2)
---------------------------------------------------------------------
 ion       V_xx      V_yy      V_zz      V_xy      V_xz      V_yz
---------------------------------------------------------------------
   1     -10.067    -2.636    12.703   -73.978    74.211    25.229
   2     -10.067    -2.636    12.703    73.978   -74.211    25.229
   3     -10.067    -2.636    12.703   -73.978   -74.211   -25.229
   4     -10.067    -2.636    12.703    73.978    74.211   -25.229
   5     -10.067    -2.636    12.703    73.978    74.211   -25.229
   6     -10.067    -2.636    12.703   -73.978   -74.211   -25.229
   7     -10.067    -2.636    12.703    73.978   -74.211    25.229
   8     -10.067    -2.636    12.703   -73.978    74.211    25.229
   9     -23.725    57.585   -33.860    -0.000    47.680    -0.000
  10     -23.725    57.585   -33.860     0.000   -47.680    -0.000
  11     -23.725    57.585   -33.860     0.000    47.680    -0.000
  12     -23.725    57.585   -33.860     0.000   -47.680    -0.000
```

For an error bar it is repeated in LAK, on a 8×8×7 mesh of k-points. Its settings, its last cycles and its gradients are:

```
ENCUT = 600
LASPH = True
EDIFF = 2.4e-06
ISMEAR = 0
SIGMA = 0.1
METAGGA = LAK
LEFG = True

       N       E                     dE             d eps       ncg     rms          rms(c)
DAV:   9     0.167904550484E+03   -0.11200E-04   -0.20050E-06  9884   0.148E-02    0.208E-03
DAV:  10     0.167904545071E+03   -0.54123E-05   -0.12855E-06 10000   0.176E-02    0.173E-03
DAV:  11     0.167904544245E+03   -0.82652E-06   -0.56682E-07  9862   0.924E-03
   1 F= 0.16790454E+03 E0= 0.16790495E+03  d E =-.803225E-03

Electric field gradients (V/A^2)
---------------------------------------------------------------------
 ion       V_xx      V_yy      V_zz      V_xy      V_xz      V_yz
---------------------------------------------------------------------
   1      -9.221    -3.044    12.266   -70.040    71.043    23.725
   2      -9.221    -3.044    12.266    70.040   -71.043    23.725
   3      -9.221    -3.044    12.266   -70.040   -71.043   -23.725
   4      -9.221    -3.044    12.266    70.040    71.043   -23.725
   5      -9.221    -3.044    12.266    70.040    71.043   -23.725
   6      -9.221    -3.044    12.266   -70.040   -71.043   -23.725
   7      -9.221    -3.044    12.266    70.040   -71.043    23.725
   8      -9.221    -3.044    12.266   -70.040    71.043    23.725
   9     -24.709    55.811   -31.101    -0.000    45.714    -0.000
  10     -24.709    55.811   -31.101     0.000   -45.714     0.000
  11     -24.709    55.811   -31.101     0.000    45.714    -0.000
  12     -24.709    55.811   -31.101     0.000   -45.714    -0.000
```

At O1, atom 1 of the table, the tensor's principal values are 29.97, 90.27 and -120.24 V/Å². As 1 V/Å² is 10²⁰ V/m², Vzz = -12.024×10²¹ V/m², and η = |2.997 − (9.027)|/12.024 = 0.50. Its coupling is C_Q = eQVzz/h = 0.02418 × (-25.6) × (-12.024) = 7.443 MHz.

| Site | Atoms | Vzz (10²¹ V/m²) | η |
| --- | --- | --- | --- |
| O1 | 8 | -12.024 ± 0.601 | 0.50 ± 0.01 |
| Pb1 | 4 | -7.674 ± 0.301 | 0.50 ± 0.01 |

| Site | Nucleus | C_Q (MHz) | Lines with no applied or hyperfine field (MHz) |
| --- | --- | --- | --- |
| O1 | ¹⁷O | +7.44 ± 0.37 | 1.39, 2.14 |

## Mössbauer parameters from our DFT code

A Mössbauer spectrum senses three things at a nucleus. The electrons' density there moves the centre of the lines, which is the isomer shift. An electric field gradient splits them through the nucleus's quadrupole moment, and a magnetic field splits them through its magnetic moment.

The VASP runs don't give the electrons' total density at a nucleus, so a second plane-wave program, our DFT code, was given the same cell and atomic positions for F1-1 and SnO2. It was set to use r²SCAN and HSE06, a cutoff of 500 eV, Gaussian smearing and no spin–orbit coupling, with the atoms held still. Its PAW datasets are its own defaults, not VASP's. It was given no Hubbard U.

Our DFT code returns values at every nucleus. Those at Sn, which this study treats as a Mössbauer element, are listed below, rounded and with the atoms numbered as in VASP's tables. The column 'density' is the electrons' density at the nucleus in e/Å³. The last six columns are the Cartesian components of the electric field gradient in 10²¹ V/m².

```
F1-1, r²SCAN, 5×5×2 k-points, smearing of 0.03 eV
warnings on these values: gradients_without_spin_orbit
atom site       density       xx       yy       zz       xy       xz       yz
  17 Sn1    1235432.150    1.791    1.791   -3.582    0.000    0.000    0.000

F1-1, HSE06, 5×5×2 k-points, smearing of 0.03 eV
warnings on these values: gradients_without_spin_orbit
atom site       density       xx       yy       zz       xy       xz       yz
  17 Sn1    1234319.949    1.777    1.777   -3.555    0.000    0.000    0.000
```

```
SnO2, r²SCAN, 6×4×4 k-points, smearing of 0.03 eV
warnings on these values: gradients_without_spin_orbit
atom site       density       xx       yy       zz       xy       xz       yz
   5 Sn1    1235435.655    2.227    2.227   -4.454    3.496    0.000    0.000
   6 Sn1    1235435.655    2.227    2.227   -4.454   -3.496    0.000    0.000

SnO2, HSE06, 6×4×4 k-points, smearing of 0.03 eV
warnings on these values: gradients_without_spin_orbit
atom site       density       xx       yy       zz       xy       xz       yz
   5 Sn1    1234324.278    2.564    2.564   -5.127    3.724    0.000    0.000
   6 Sn1    1234324.278    2.564    2.564   -5.127   -3.724    0.000    0.000
```

The warning gradients_without_spin_orbit means that spin–orbit coupling, which was left out, can change the field gradients at and near heavy atoms.

Where a site has several atoms, its value is their mean. Where r²SCAN gives a and HSE06 gives b, the result is (a + b)/2 ± |a − b|/2. That ± shows how much the choice of functional matters. It leaves out any error that both runs share, such as from the structure or from the atoms' vibrations.

The isomer shift between two sites of one isotope is δ = α Δρ, where Δρ is the difference between the electrons' densities at their nuclei. The factor α depends on how the nucleus's size changes when it is excited, and can have either sign. These runs don't give α, so no shift is stated in mm/s, and whether a spectrometer would resolve two sites is left open. The ratios between one element's differences in density are still those between its differences in isomer shift. A measured line also moves with the atoms' vibrations (the second-order Doppler shift), which isn't included.

Nearly all of the density at a nucleus comes from the innermost shells, which bonding hardly changes, and its total depends on the functional. So a difference is only taken within one functional, from a calculated site that serves as the element's zero. The zero for Sn is Sn1 of SnO2. There r²SCAN's total minus HSE06's is 1235435.655 − 1234324.278 = +1111.377 e/Å³.

| Phase | Site | Atoms | r²SCAN | HSE06 | Density difference Δρ (e/Å³) |
| --- | --- | --- | --- | --- | --- |
| F1-1 | Sn1 | 1 | 1235432.150 − 1235435.655 = -3.505 | 1234319.949 − 1234324.278 = -4.329 | -3.92 ± 0.41 |
| SnO2 | Sn1 | 2 | 1235435.655 − 1235435.655 = +0.000 | 1234324.278 − 1234324.278 = +0.000 | 0 (by definition) |

The field gradient sets the quadrupole splitting, and our DFT code's is a second program's value to set beside VASP's. Each atom's tensor above is diagonalised by itself, and the site's eigenvalues are named so that |Vzz| ≥ |Vyy| ≥ |Vxx|. The asymmetry is η = (Vxx − Vyy)/Vzz. The eigenvalues are in 10²¹ V/m².

| Phase | Site | Functional | Vxx | Vyy | Vzz | η |
| --- | --- | --- | --- | --- | --- | --- |
| F1-1 | Sn1 | r²SCAN | +1.791 | +1.791 | -3.582 | (1.791 − 1.791)/(-3.582) = 0.000 |
| F1-1 | Sn1 | HSE06 | +1.777 | +1.777 | -3.555 | (1.777 − 1.777)/(-3.555) = 0.000 |
| SnO2 | Sn1 | r²SCAN | -1.269 | -4.454 | +5.723 | (-1.269 − (-4.454))/5.723 = 0.557 |
| SnO2 | Sn1 | HSE06 | -1.160 | -5.127 | +6.288 | (-1.160 − (-5.127))/6.288 = 0.631 |

Taken together, the runs give these gradients.

| Phase | Site | Atoms | Vzz (10²¹ V/m²) | η |
| --- | --- | --- | --- | --- |
| F1-1 | Sn1 | 1 | -3.57 ± 0.01 | 0.00 ± <0.01 |
| SnO2 | Sn1 | 2 | +6.01 ± 0.28 | 0.59 ± 0.04 |

The DFT code runs printed above had no spin, so they give no magnetic field at a nucleus.

## Pictures

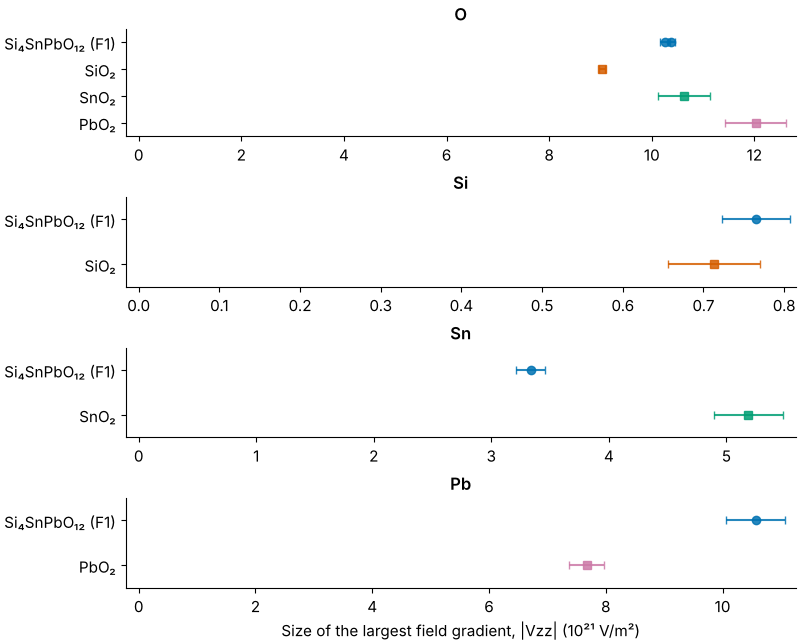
The size of the largest principal field gradient, |Vzz|, at each site of Si4SnPbO12 (F1), as circles, and of its competing phases, as squares, in VASP's r²SCAN. A bar is the change to LAK. Each element has its own scale.

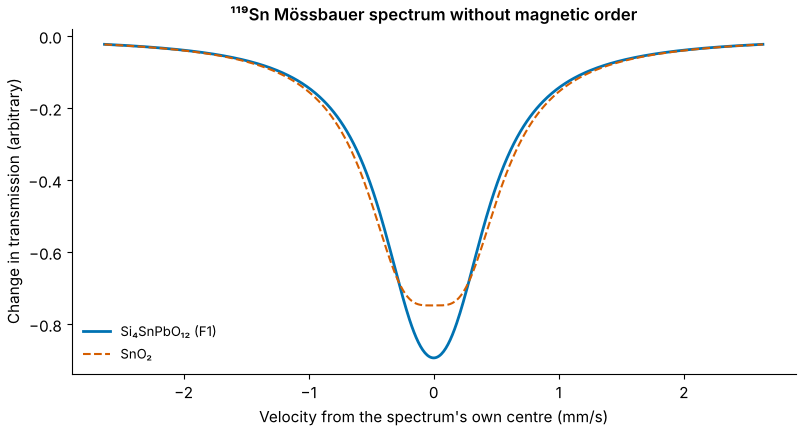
The ¹¹⁹Sn Mössbauer spectrum of a powder with no static magnetic field, from VASP's gradients in r²SCAN. Lines are drawn 0.8 mm/s wide. Isomer shifts aren't drawn, so every site is centred on zero.

Each is the whole time from the start to the converged result. Like runs can differ several times over from one machine to another.

```
Our DFT code, r²SCAN, densities at the nuclei, Si4SnPbO12 (F1-1), 18 atoms, 500 eV, 5×5×2 k-points: 0.08 min on 16 virtual CPU cores (Intel(R) Xeon(R) Processor @ 2.50GHz)
Our DFT code, HSE06, densities at the nuclei, Si4SnPbO12 (F1-1), 18 atoms, 500 eV, 5×5×2 k-points: 0.62 min on 16 virtual CPU cores (Intel(R) Xeon(R) Processor @ 2.50GHz)
Our DFT code, r²SCAN, densities at the nuclei, SnO2, 6 atoms, 500 eV, 6×4×4 k-points: 0.05 min on 16 virtual CPU cores (Intel(R) Xeon(R) Processor @ 2.50GHz)
Our DFT code, HSE06, densities at the nuclei, SnO2, 6 atoms, 500 eV, 6×4×4 k-points: 0.25 min on 16 virtual CPU cores (Intel(R) Xeon(R) Processor @ 2.50GHz)
```

## Warnings and later runs

These are from the report's output for this calculation, and apply here too.

Warning: VASP freezes the atoms' inner shells, so their response is missing from its field gradients, and from their ±. In tests with a second program, our DFT code, freezing them usually left the gradients too small at Sn and Pb, often by more than such a ±. Any quadrupole coupling, splitting or resonance there would share that error.

Further known sources of error: the PAW files or their frozen cores.
